# Local structure and the atoms' vibrations: GdTc4Pt12, polymorph F1

GdTc4Pt12 is treated as an alloy, with no charges.

The phonons here are calculated in the learned interatomic potential that was used for the structure search.

Total scattering and X-ray absorption fine structure see distances between atoms, blurred by vibration. Neighbours tend to move together, so the blur is less than their separate motions would give. For two atoms joined by the unit vector d, the mean square relative displacement is σ² = d·U₁·d + d·U₂·d − 2⟨(d·u₁)(d·u₂)⟩, where U is an atom's own mean square displacement and the last term is summed over all the phonons with their phases.

Polymorph F1 is an ensemble of orderings. This covers ordering F1-1 (Cm, 34 atoms) and ordering F1-45 (Cm, 34 atoms), which stand for 67% and 30% of its weight at 300 K, each for itself and for any uncalculated orderings that are assigned to it.

## Ordering F1-1

The phonons are the learned potential's, from a supercell of 2686 atoms and a mesh of 16×8×4 wave vectors. Distances are those of its static structure, with no thermal expansion.

### Near contacts

Each row is a set of contacts that symmetry makes equal, in the first shell of its two elements. Two elements are listed if their shortest distance is within 1.25 times the larger of their nearest-neighbour distances. A shell ends at the widest gap in their distances that begins within 1.35 times the shortest. σ² is in Å². The last column is the share of the two atoms' separate motion at 300 K that their moving together removes.

| Pair | Length (Å) | In the primitive cell | σ² at 20 K | σ² at 100 K | σ² at 200 K | σ² at 300 K | σ² at 450 K | σ² at 600 K | Correlation |
| --- | --- | --- | --- | --- | --- | --- | --- | --- | --- |
| Tc–Tc | 2.558 | 1 | 0.0016 | 0.0018 | 0.0026 | 0.0035 | 0.0050 | 0.0066 | 45% |
| Tc–Tc | 2.563 | 1 | 0.0016 | 0.0017 | 0.0025 | 0.0034 | 0.0049 | 0.0064 | 45% |
| Tc–Tc | 2.594 | 2 | 0.0017 | 0.0019 | 0.0028 | 0.0038 | 0.0055 | 0.0073 | 41% |
| Tc–Tc | 2.606 | 2 | 0.0017 | 0.0019 | 0.0027 | 0.0037 | 0.0054 | 0.0071 | 40% |
| Tc–Tc | 2.635 | 2 | 0.0018 | 0.0021 | 0.0032 | 0.0044 | 0.0064 | 0.0084 | 33% |
| Tc–Tc | 2.657 | 2 | 0.0019 | 0.0024 | 0.0036 | 0.0051 | 0.0075 | 0.0099 | 25% |
| Tc–Tc | 2.670 | 2 | 0.0019 | 0.0023 | 0.0036 | 0.0051 | 0.0074 | 0.0097 | 27% |
| Tc–Tc | 2.712 | 1 | 0.0020 | 0.0024 | 0.0037 | 0.0053 | 0.0077 | 0.0101 | 24% |
| Tc–Tc | 2.851 | 1 | 0.0024 | 0.0034 | 0.0057 | 0.0081 | 0.0120 | 0.0159 | −1% |
| Tc–Tc | 2.878 | 2 | 0.0021 | 0.0027 | 0.0044 | 0.0062 | 0.0091 | 0.0120 | 10% |
| Tc–Pt | 2.619 | 1 | 0.0012 | 0.0013 | 0.0019 | 0.0026 | 0.0037 | 0.0049 | 54% |
| Tc–Pt | 2.647 | 1 | 0.0012 | 0.0014 | 0.0021 | 0.0029 | 0.0041 | 0.0054 | 50% |
| Tc–Pt | 2.664 | 1 | 0.0013 | 0.0016 | 0.0024 | 0.0033 | 0.0048 | 0.0063 | 49% |
| Tc–Pt | 2.668 | 1 | 0.0014 | 0.0016 | 0.0024 | 0.0034 | 0.0049 | 0.0065 | 47% |
| Tc–Pt | 2.677 | 1 | 0.0014 | 0.0017 | 0.0027 | 0.0038 | 0.0055 | 0.0072 | 48% |
| Tc–Pt | 2.687 | 1 | 0.0014 | 0.0017 | 0.0026 | 0.0036 | 0.0053 | 0.0070 | 43% |
| Tc–Pt | 2.688 | 1 | 0.0014 | 0.0016 | 0.0024 | 0.0034 | 0.0049 | 0.0065 | 45% |
| Tc–Pt | 2.689 | 1 | 0.0014 | 0.0016 | 0.0025 | 0.0035 | 0.0050 | 0.0066 | 45% |
| Tc–Pt | 2.701 | 2 | 0.0014 | 0.0017 | 0.0027 | 0.0038 | 0.0055 | 0.0072 | 40% |
| Tc–Pt | 2.703 | 2 | 0.0014 | 0.0017 | 0.0026 | 0.0037 | 0.0054 | 0.0071 | 44% |
| Tc–Pt | 2.707 | 1 | 0.0014 | 0.0016 | 0.0024 | 0.0034 | 0.0050 | 0.0065 | 46% |
| Tc–Pt | 2.707 | 1 | 0.0014 | 0.0017 | 0.0027 | 0.0037 | 0.0054 | 0.0072 | 43% |
| Tc–Pt | 2.710 | 1 | 0.0015 | 0.0019 | 0.0030 | 0.0042 | 0.0062 | 0.0081 | 39% |
| Tc–Pt | 2.717 | 2 | 0.0015 | 0.0018 | 0.0028 | 0.0039 | 0.0057 | 0.0075 | 42% |
| Tc–Pt | 2.720 | 2 | 0.0015 | 0.0019 | 0.0029 | 0.0041 | 0.0060 | 0.0079 | 39% |
| Tc–Pt | 2.723 | 2 | 0.0014 | 0.0018 | 0.0027 | 0.0038 | 0.0056 | 0.0074 | 39% |
| Tc–Pt | 2.725 | 2 | 0.0015 | 0.0018 | 0.0029 | 0.0041 | 0.0059 | 0.0078 | 39% |
| Tc–Pt | 2.729 | 1 | 0.0016 | 0.0021 | 0.0034 | 0.0048 | 0.0071 | 0.0094 | 34% |
| Tc–Pt | 2.738 | 1 | 0.0015 | 0.0019 | 0.0029 | 0.0042 | 0.0061 | 0.0080 | 38% |
| Tc–Pt | 2.742 | 2 | 0.0015 | 0.0018 | 0.0029 | 0.0041 | 0.0059 | 0.0078 | 35% |
| Tc–Pt | 2.745 | 2 | 0.0016 | 0.0020 | 0.0032 | 0.0045 | 0.0066 | 0.0087 | 35% |
| Tc–Pt | 2.750 | 2 | 0.0015 | 0.0019 | 0.0029 | 0.0041 | 0.0060 | 0.0079 | 36% |
| Tc–Pt | 2.750 | 2 | 0.0015 | 0.0018 | 0.0028 | 0.0040 | 0.0058 | 0.0076 | 37% |
| Tc–Pt | 2.762 | 2 | 0.0015 | 0.0020 | 0.0031 | 0.0044 | 0.0065 | 0.0085 | 32% |
| Tc–Pt | 2.765 | 1 | 0.0015 | 0.0019 | 0.0031 | 0.0044 | 0.0064 | 0.0084 | 31% |
| Tc–Pt | 2.768 | 2 | 0.0016 | 0.0020 | 0.0032 | 0.0046 | 0.0067 | 0.0089 | 30% |
| Tc–Pt | 2.768 | 2 | 0.0015 | 0.0020 | 0.0031 | 0.0044 | 0.0064 | 0.0085 | 34% |
| Tc–Pt | 2.773 | 1 | 0.0015 | 0.0019 | 0.0031 | 0.0044 | 0.0064 | 0.0085 | 31% |
| Tc–Pt | 2.791 | 2 | 0.0016 | 0.0020 | 0.0032 | 0.0046 | 0.0068 | 0.0089 | 31% |
| Tc–Pt | 2.794 | 1 | 0.0016 | 0.0021 | 0.0033 | 0.0047 | 0.0069 | 0.0091 | 29% |
| Tc–Pt | 2.812 | 1 | 0.0016 | 0.0021 | 0.0033 | 0.0048 | 0.0070 | 0.0092 | 24% |
| Tc–Pt | 2.818 | 1 | 0.0016 | 0.0022 | 0.0035 | 0.0050 | 0.0073 | 0.0097 | 27% |
| Tc–Pt | 2.823 | 2 | 0.0017 | 0.0023 | 0.0037 | 0.0053 | 0.0077 | 0.0102 | 25% |
| Tc–Pt | 2.824 | 2 | 0.0016 | 0.0022 | 0.0036 | 0.0051 | 0.0075 | 0.0099 | 26% |
| Tc–Pt | 2.825 | 1 | 0.0017 | 0.0024 | 0.0039 | 0.0056 | 0.0083 | 0.0109 | 22% |
| Tc–Pt | 2.835 | 1 | 0.0016 | 0.0022 | 0.0035 | 0.0050 | 0.0074 | 0.0098 | 26% |
| Tc–Pt | 2.842 | 2 | 0.0017 | 0.0023 | 0.0037 | 0.0053 | 0.0078 | 0.0103 | 25% |
| Tc–Pt | 2.857 | 2 | 0.0017 | 0.0023 | 0.0038 | 0.0054 | 0.0080 | 0.0106 | 21% |
| Tc–Pt | 2.859 | 2 | 0.0017 | 0.0024 | 0.0039 | 0.0056 | 0.0082 | 0.0109 | 21% |
| Tc–Pt | 2.869 | 1 | 0.0017 | 0.0024 | 0.0039 | 0.0056 | 0.0082 | 0.0109 | 22% |
| Tc–Pt | 2.871 | 2 | 0.0016 | 0.0021 | 0.0035 | 0.0050 | 0.0073 | 0.0096 | 22% |
| Tc–Pt | 2.876 | 1 | 0.0017 | 0.0024 | 0.0039 | 0.0056 | 0.0083 | 0.0110 | 20% |
| Tc–Pt | 2.881 | 1 | 0.0016 | 0.0022 | 0.0036 | 0.0051 | 0.0075 | 0.0099 | 21% |
| Tc–Pt | 2.886 | 1 | 0.0018 | 0.0026 | 0.0043 | 0.0062 | 0.0091 | 0.0121 | 17% |
| Gd–Pt | 2.793 | 2 | 0.0013 | 0.0017 | 0.0028 | 0.0039 | 0.0058 | 0.0076 | 53% |
| Gd–Pt | 2.799 | 2 | 0.0013 | 0.0017 | 0.0028 | 0.0040 | 0.0059 | 0.0078 | 53% |
| Gd–Pt | 2.814 | 1 | 0.0014 | 0.0019 | 0.0032 | 0.0047 | 0.0069 | 0.0091 | 50% |
| Gd–Pt | 2.828 | 2 | 0.0014 | 0.0019 | 0.0032 | 0.0046 | 0.0068 | 0.0090 | 51% |
| Gd–Pt | 2.839 | 2 | 0.0014 | 0.0019 | 0.0031 | 0.0045 | 0.0066 | 0.0088 | 48% |
| Gd–Pt | 2.859 | 1 | 0.0014 | 0.0020 | 0.0033 | 0.0047 | 0.0070 | 0.0092 | 45% |
| Gd–Pt | 2.895 | 2 | 0.0014 | 0.0020 | 0.0034 | 0.0050 | 0.0073 | 0.0097 | 39% |
| Gd–Pt | 2.913 | 1 | 0.0014 | 0.0020 | 0.0034 | 0.0049 | 0.0073 | 0.0096 | 40% |
| Gd–Pt | 2.915 | 1 | 0.0014 | 0.0020 | 0.0035 | 0.0050 | 0.0074 | 0.0098 | 38% |
| Gd–Pt | 2.923 | 2 | 0.0015 | 0.0022 | 0.0037 | 0.0054 | 0.0080 | 0.0106 | 36% |
| Gd–Pt | 2.929 | 1 | 0.0014 | 0.0020 | 0.0034 | 0.0048 | 0.0071 | 0.0095 | 35% |
| Gd–Pt | 2.937 | 2 | 0.0014 | 0.0020 | 0.0034 | 0.0050 | 0.0073 | 0.0097 | 35% |
| Gd–Pt | 2.945 | 2 | 0.0014 | 0.0019 | 0.0033 | 0.0047 | 0.0069 | 0.0092 | 35% |
| Gd–Pt | 2.947 | 1 | 0.0014 | 0.0020 | 0.0034 | 0.0050 | 0.0074 | 0.0097 | 32% |
| Gd–Pt | 2.995 | 1 | 0.0015 | 0.0022 | 0.0038 | 0.0055 | 0.0081 | 0.0107 | 29% |
| Gd–Pt | 3.001 | 1 | 0.0015 | 0.0023 | 0.0039 | 0.0057 | 0.0083 | 0.0111 | 29% |
| Pt–Pt | 2.719 | 2 | 0.0011 | 0.0015 | 0.0024 | 0.0034 | 0.0050 | 0.0067 | 46% |
| Pt–Pt | 2.722 | 1 | 0.0012 | 0.0016 | 0.0026 | 0.0038 | 0.0056 | 0.0074 | 47% |
| Pt–Pt | 2.724 | 2 | 0.0012 | 0.0016 | 0.0026 | 0.0038 | 0.0055 | 0.0073 | 46% |
| Pt–Pt | 2.726 | 2 | 0.0012 | 0.0016 | 0.0027 | 0.0038 | 0.0057 | 0.0075 | 47% |
| Pt–Pt | 2.729 | 2 | 0.0012 | 0.0016 | 0.0026 | 0.0037 | 0.0054 | 0.0072 | 46% |
| Pt–Pt | 2.730 | 1 | 0.0012 | 0.0016 | 0.0027 | 0.0039 | 0.0057 | 0.0075 | 44% |
| Pt–Pt | 2.739 | 2 | 0.0012 | 0.0016 | 0.0026 | 0.0037 | 0.0055 | 0.0072 | 41% |
| Pt–Pt | 2.744 | 1 | 0.0013 | 0.0017 | 0.0029 | 0.0042 | 0.0061 | 0.0081 | 44% |
| Pt–Pt | 2.745 | 1 | 0.0012 | 0.0016 | 0.0026 | 0.0038 | 0.0055 | 0.0073 | 42% |
| Pt–Pt | 2.745 | 2 | 0.0012 | 0.0017 | 0.0028 | 0.0040 | 0.0059 | 0.0078 | 44% |
| Pt–Pt | 2.745 | 1 | 0.0012 | 0.0016 | 0.0027 | 0.0039 | 0.0058 | 0.0076 | 40% |
| Pt–Pt | 2.746 | 1 | 0.0012 | 0.0016 | 0.0026 | 0.0038 | 0.0055 | 0.0073 | 39% |
| Pt–Pt | 2.748 | 2 | 0.0013 | 0.0019 | 0.0032 | 0.0047 | 0.0069 | 0.0092 | 46% |
| Pt–Pt | 2.749 | 2 | 0.0013 | 0.0018 | 0.0029 | 0.0043 | 0.0063 | 0.0083 | 40% |
| Pt–Pt | 2.750 | 1 | 0.0013 | 0.0017 | 0.0029 | 0.0041 | 0.0061 | 0.0081 | 41% |
| Pt–Pt | 2.750 | 2 | 0.0013 | 0.0018 | 0.0031 | 0.0045 | 0.0067 | 0.0088 | 44% |
| Pt–Pt | 2.750 | 2 | 0.0012 | 0.0017 | 0.0028 | 0.0040 | 0.0059 | 0.0078 | 41% |
| Pt–Pt | 2.755 | 2 | 0.0013 | 0.0018 | 0.0031 | 0.0044 | 0.0065 | 0.0087 | 44% |
| Pt–Pt | 2.757 | 2 | 0.0013 | 0.0017 | 0.0029 | 0.0042 | 0.0062 | 0.0082 | 44% |
| Pt–Pt | 2.758 | 1 | 0.0013 | 0.0020 | 0.0033 | 0.0049 | 0.0072 | 0.0095 | 43% |
| Pt–Pt | 2.759 | 2 | 0.0012 | 0.0017 | 0.0029 | 0.0041 | 0.0061 | 0.0081 | 39% |
| Pt–Pt | 2.762 | 2 | 0.0013 | 0.0018 | 0.0031 | 0.0044 | 0.0065 | 0.0086 | 42% |
| Pt–Pt | 2.762 | 1 | 0.0014 | 0.0022 | 0.0038 | 0.0055 | 0.0081 | 0.0108 | 42% |
| Pt–Pt | 2.763 | 1 | 0.0012 | 0.0017 | 0.0028 | 0.0041 | 0.0060 | 0.0080 | 42% |
| Pt–Pt | 2.764 | 2 | 0.0014 | 0.0021 | 0.0036 | 0.0052 | 0.0077 | 0.0103 | 45% |
| Pt–Pt | 2.767 | 1 | 0.0015 | 0.0024 | 0.0042 | 0.0062 | 0.0092 | 0.0122 | 48% |
| Pt–Pt | 2.769 | 2 | 0.0012 | 0.0017 | 0.0029 | 0.0042 | 0.0061 | 0.0081 | 40% |
| Pt–Pt | 2.778 | 2 | 0.0014 | 0.0022 | 0.0037 | 0.0054 | 0.0080 | 0.0106 | 39% |
| Pt–Pt | 2.780 | 1 | 0.0012 | 0.0017 | 0.0028 | 0.0040 | 0.0059 | 0.0078 | 33% |
| Pt–Pt | 2.788 | 2 | 0.0013 | 0.0018 | 0.0030 | 0.0044 | 0.0064 | 0.0085 | 34% |
| Pt–Pt | 2.788 | 2 | 0.0013 | 0.0018 | 0.0031 | 0.0044 | 0.0065 | 0.0087 | 33% |
| Pt–Pt | 2.789 | 2 | 0.0013 | 0.0019 | 0.0032 | 0.0046 | 0.0068 | 0.0090 | 36% |
| Pt–Pt | 2.790 | 2 | 0.0013 | 0.0018 | 0.0030 | 0.0044 | 0.0065 | 0.0086 | 37% |
| Pt–Pt | 2.790 | 1 | 0.0013 | 0.0019 | 0.0032 | 0.0046 | 0.0068 | 0.0090 | 34% |
| Pt–Pt | 2.796 | 2 | 0.0013 | 0.0019 | 0.0032 | 0.0046 | 0.0068 | 0.0090 | 36% |
| Pt–Pt | 2.797 | 2 | 0.0013 | 0.0018 | 0.0030 | 0.0043 | 0.0063 | 0.0083 | 34% |
| Pt–Pt | 2.800 | 1 | 0.0012 | 0.0017 | 0.0029 | 0.0042 | 0.0062 | 0.0082 | 34% |
| Pt–Pt | 2.802 | 2 | 0.0013 | 0.0018 | 0.0030 | 0.0043 | 0.0063 | 0.0084 | 34% |
| Pt–Pt | 2.807 | 1 | 0.0013 | 0.0018 | 0.0030 | 0.0044 | 0.0065 | 0.0086 | 33% |
| Pt–Pt | 2.811 | 1 | 0.0014 | 0.0020 | 0.0035 | 0.0051 | 0.0075 | 0.0100 | 33% |
| Pt–Pt | 2.815 | 2 | 0.0014 | 0.0022 | 0.0039 | 0.0056 | 0.0084 | 0.0111 | 32% |
| Pt–Pt | 2.819 | 2 | 0.0013 | 0.0018 | 0.0030 | 0.0043 | 0.0064 | 0.0085 | 32% |
| Pt–Pt | 2.821 | 1 | 0.0013 | 0.0020 | 0.0033 | 0.0048 | 0.0071 | 0.0095 | 30% |
| Pt–Pt | 2.827 | 1 | 0.0013 | 0.0019 | 0.0032 | 0.0047 | 0.0069 | 0.0091 | 30% |
| Pt–Pt | 2.828 | 2 | 0.0013 | 0.0020 | 0.0033 | 0.0048 | 0.0071 | 0.0095 | 29% |
| Pt–Pt | 2.830 | 2 | 0.0014 | 0.0020 | 0.0035 | 0.0051 | 0.0075 | 0.0099 | 30% |
| Pt–Pt | 2.834 | 2 | 0.0013 | 0.0019 | 0.0033 | 0.0048 | 0.0070 | 0.0093 | 31% |
| Pt–Pt | 2.835 | 1 | 0.0015 | 0.0023 | 0.0040 | 0.0059 | 0.0087 | 0.0115 | 31% |
| Pt–Pt | 2.838 | 1 | 0.0014 | 0.0021 | 0.0036 | 0.0052 | 0.0077 | 0.0103 | 29% |
| Pt–Pt | 2.840 | 2 | 0.0016 | 0.0027 | 0.0048 | 0.0070 | 0.0104 | 0.0138 | 32% |
| Pt–Pt | 2.844 | 1 | 0.0015 | 0.0023 | 0.0039 | 0.0057 | 0.0085 | 0.0112 | 34% |
| Pt–Pt | 2.849 | 2 | 0.0014 | 0.0022 | 0.0038 | 0.0055 | 0.0081 | 0.0108 | 29% |
| Pt–Pt | 2.850 | 1 | 0.0015 | 0.0023 | 0.0041 | 0.0059 | 0.0088 | 0.0117 | 28% |
| Pt–Pt | 2.872 | 1 | 0.0015 | 0.0025 | 0.0043 | 0.0063 | 0.0093 | 0.0124 | 31% |
| Pt–Pt | 2.872 | 1 | 0.0015 | 0.0023 | 0.0041 | 0.0059 | 0.0088 | 0.0116 | 24% |
| Pt–Pt | 2.875 | 1 | 0.0014 | 0.0022 | 0.0038 | 0.0055 | 0.0082 | 0.0109 | 28% |
| Pt–Pt | 2.879 | 1 | 0.0015 | 0.0024 | 0.0042 | 0.0062 | 0.0091 | 0.0121 | 23% |
| Pt–Pt | 2.915 | 2 | 0.0016 | 0.0026 | 0.0047 | 0.0068 | 0.0102 | 0.0135 | 24% |
| Pt–Pt | 2.920 | 1 | 0.0015 | 0.0023 | 0.0040 | 0.0058 | 0.0086 | 0.0114 | 22% |
| Pt–Pt | 2.927 | 1 | 0.0016 | 0.0027 | 0.0049 | 0.0072 | 0.0107 | 0.0142 | 17% |
| Pt–Pt | 2.931 | 2 | 0.0016 | 0.0027 | 0.0049 | 0.0072 | 0.0106 | 0.0141 | 22% |
| Pt–Pt | 2.963 | 1 | 0.0017 | 0.0029 | 0.0053 | 0.0078 | 0.0115 | 0.0153 | 16% |
| Pt–Pt | 2.984 | 1 | 0.0017 | 0.0029 | 0.0052 | 0.0076 | 0.0112 | 0.0149 | 16% |
| Pt–Pt | 3.043 | 2 | 0.0021 | 0.0045 | 0.0083 | 0.0123 | 0.0184 | 0.0244 | 2% |
| Pt–Pt | 3.119 | 1 | 0.0022 | 0.0046 | 0.0086 | 0.0128 | 0.0191 | 0.0254 | 1% |
| Pt–Pt | 3.212 | 1 | 0.0021 | 0.0043 | 0.0080 | 0.0118 | 0.0176 | 0.0234 | −2% |

Where a shell is narrow, a measurement sees its thermal σ² and the static variance of its lengths added together. By kind, and split at any gap of over 0.2 Å, these are:

| Pair | Contacts in the primitive cell | Mean length (Å) | Static variance (Å²) | Thermal σ² at 20 K (Å²) | At 300 K | Range of lengths (Å) | Range of σ² at 300 K |
| --- | --- | --- | --- | --- | --- | --- | --- |
| Tc–Tc | 16 | 2.673 | 0.0105 | 0.0019 | 0.0048 | 2.558 to 2.878 | 0.0034 to 0.0081 |
| Tc–Pt | 64 | 2.765 | 0.0043 | 0.0015 | 0.0044 | 2.619 to 2.886 | 0.0026 to 0.0062 |
| Gd–Pt | 24 | 2.887 | 0.0040 | 0.0014 | 0.0048 | 2.793 to 3.001 | 0.0039 to 0.0057 |
| Pt–Pt | 100 | 2.808 | 0.0071 | 0.0014 | 0.0051 | 2.719 to 3.212 | 0.0034 to 0.0128 |

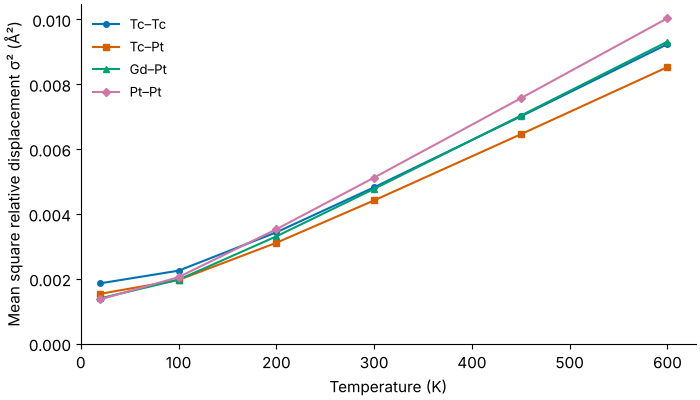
The mean σ² of each kind of near contact in ordering F1-1. A stiff bond has a small value that rises slowly.

### Pair distribution

Every pair within 13.5 Å adds a Gaussian of variance σ² at its distance. With ρᵢⱼ(r) the pairs of two elements per Å and per atom, each counted from both of its atoms, ρ the atoms per Å³ and w an element's weight, G(r) = Σ wᵢ·wⱼ·ρᵢⱼ(r)/(⟨w⟩²·r) − 4πr·ρ. Here ρ = 1/15.373. For X-rays w is taken as the atomic number, and for neutrons it is the natural element's scattering length in pymatgen's table. At 300 K, in 1/Å²:

| r (Å) | X-rays | neutrons |
| --- | --- | --- |
| 1.20 | −0.98 | −0.98 |
| 1.30 | −1.06 | −1.06 |
| 1.40 | −1.14 | −1.14 |
| 1.50 | −1.23 | −1.23 |
| 1.60 | −1.31 | −1.31 |
| 1.70 | −1.39 | −1.39 |
| 1.80 | −1.47 | −1.47 |
| 1.90 | −1.55 | −1.55 |
| 2.00 | −1.63 | −1.63 |
| 2.10 | −1.72 | −1.72 |
| 2.20 | −1.80 | −1.80 |
| 2.30 | −1.88 | −1.88 |
| 2.40 | −1.96 | −1.95 |
| 2.50 | −1.85 | −1.75 |
| 2.60 | 0.05 | 0.50 |
| 2.70 | 9.83 | 10.23 |
| 2.80 | 14.46 | 14.17 |
| 2.90 | 5.88 | 5.48 |
| 3.00 | 0.16 | −0.11 |
| 3.10 | −1.91 | −1.98 |
| 3.20 | −2.39 | −2.40 |
| 3.30 | −2.60 | −2.61 |
| 3.40 | −2.76 | −2.76 |
| 3.50 | −2.85 | −2.85 |
| 3.60 | −2.85 | −2.84 |
| 3.70 | −2.32 | −2.30 |
| 3.80 | 0.01 | 0.00 |
| 3.90 | 2.51 | 2.49 |
| 4.00 | −0.03 | −0.05 |
| 4.10 | −2.30 | −2.29 |
| 4.20 | −2.81 | −2.84 |
| 4.30 | −3.03 | −3.07 |
| 4.40 | −3.25 | −3.26 |
| 4.50 | −3.27 | −3.22 |
| 4.60 | −1.13 | −0.87 |
| 4.70 | 6.05 | 6.58 |
| 4.80 | 11.79 | 11.99 |
| 4.90 | 7.30 | 7.03 |
| 5.00 | 0.79 | 0.44 |
| 5.10 | −1.72 | −1.89 |
| 5.20 | −2.76 | −2.83 |
| 5.30 | −3.19 | −3.17 |
| 5.40 | −0.98 | −0.87 |
| 5.50 | 1.92 | 2.04 |
| 5.60 | 0.38 | 0.43 |
| 5.70 | −1.90 | −1.95 |
| 5.80 | −2.97 | −3.09 |
| 5.90 | −3.55 | −3.60 |
| 6.00 | −2.13 | −2.08 |
| 6.10 | 4.28 | 4.39 |
| 6.20 | 7.91 | 7.83 |
| 6.30 | 2.11 | 1.96 |
| 6.40 | −2.65 | −2.74 |
| 6.50 | −4.05 | −4.08 |
| 6.60 | −3.09 | −3.04 |
| 6.70 | −1.68 | −1.57 |
| 6.80 | −2.34 | −2.27 |
| 6.90 | −3.36 | −3.39 |
| 7.00 | −4.05 | −4.12 |
| 7.10 | −2.79 | −2.72 |
| 7.20 | 4.67 | 4.99 |
| 7.30 | 12.58 | 12.89 |
| 7.40 | 9.14 | 9.00 |
| 7.50 | 2.11 | 1.77 |
| 7.60 | −1.35 | −1.52 |
| 7.70 | −1.64 | −1.74 |
| 7.80 | −2.03 | −2.05 |
| 7.90 | −4.11 | −4.12 |
| 8.00 | −5.37 | −5.36 |

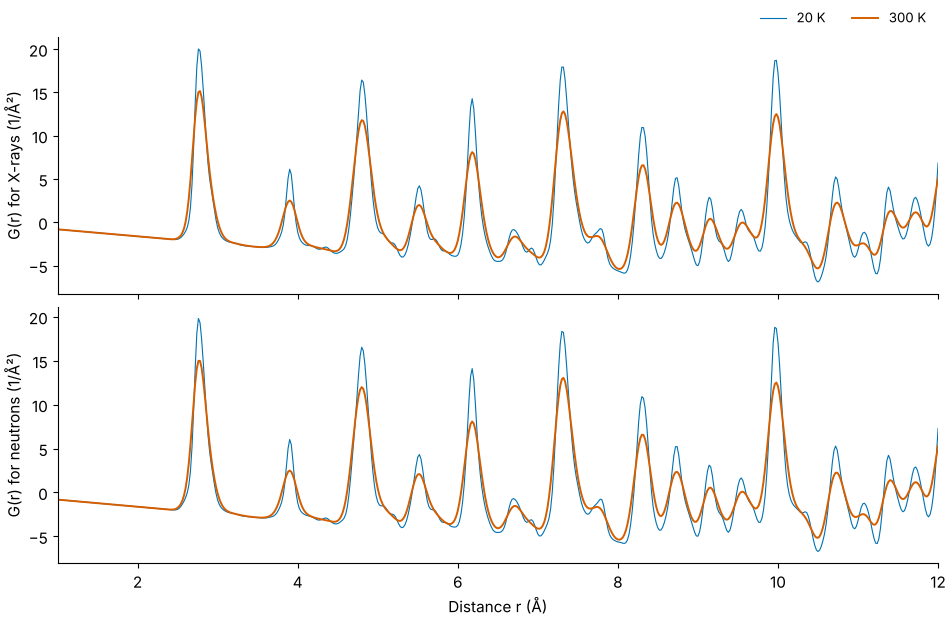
The reduced pair distribution function of ordering F1-1 at 20 and 300 K, weighted for X-rays and for neutrons. The peaks' widths come from harmonic vibration alone, with no instrument's blur.

### Kinetic energies and isotopes

An atom's kinetic energy K is half of its share of every mode's energy, and its mean force constant is its mass times its mean square angular frequency. K exceeds the classical 3kT/2 by an amount that, when hot, goes as the force constant over the mass, so among one element's sites the stiffest draws the heavy isotopes most. Modes too soft to count elsewhere are given their classical energy here. For a nominal isotope one unit heavier than the element's mean mass m, whether or not it has one, ln β = (K/kT − 3/2)/(m + 1), to first order in the mass. For the first site below at 300 K that is (41.540/25.852 − 1.5)/(97.91 + 1) = 1.08×10⁻³. Between two phases at equilibrium the difference of their 1000 ln β is the vibrational part of the fractionation, per thousand. In the heaviest elements the nucleus's size matters more.

| Element | Atoms | Nearest neighbour (Å) | K at 20 K (meV) | K at 300 K | K at 600 K | Force constant (N/m) | 1000 ln β at 300 K | At 600 K |
| --- | --- | --- | --- | --- | --- | --- | --- | --- |
| Tc | 1 | 2.594 | 17.555 | 41.540 | 78.954 | 218 | 1.08 | 0.27 |
| Tc | 1 | 2.558 | 17.107 | 41.371 | 78.868 | 204 | 1.01 | 0.26 |
| Tc | 1 | 2.657 | 17.074 | 41.365 | 78.864 | 204 | 1.01 | 0.26 |
| Tc | 1 | 2.563 | 16.893 | 41.309 | 78.836 | 199 | 0.99 | 0.25 |
| Tc | 1 | 2.657 | 16.832 | 41.286 | 78.824 | 197 | 0.98 | 0.25 |
| Tc | 1 | 2.563 | 17.787 | 41.577 | 78.973 | 221 | 1.09 | 0.28 |
| Tc | 1 | 2.558 | 16.469 | 41.198 | 78.779 | 191 | 0.95 | 0.24 |
| Tc | 1 | 2.606 | 17.846 | 41.616 | 78.993 | 224 | 1.11 | 0.28 |
| Gd | 1 | 2.799 | 13.416 | 40.431 | 78.389 | 208 | 0.40 | 0.10 |
| Gd | 1 | 2.793 | 13.304 | 40.405 | 78.376 | 205 | 0.40 | 0.10 |
| Pt | 1 | 2.724 | 11.363 | 39.961 | 78.151 | 184 | 0.23 | 0.06 |
| Pt | 1 | 2.738 | 11.589 | 40.011 | 78.176 | 192 | 0.24 | 0.06 |
| Pt | 1 | 2.755 | 11.004 | 39.893 | 78.117 | 174 | 0.22 | 0.06 |
| Pt | 1 | 2.726 | 11.608 | 40.019 | 78.180 | 194 | 0.24 | 0.06 |
| Pt | 1 | 2.689 | 12.228 | 40.155 | 78.249 | 215 | 0.27 | 0.07 |
| Pt | 1 | 2.764 | 9.317 | 39.616 | 77.977 | 130 | 0.17 | 0.04 |
| Pt | 1 | 2.677 | 11.780 | 40.060 | 78.201 | 200 | 0.25 | 0.06 |
| Pt | 1 | 2.724 | 11.926 | 40.095 | 78.219 | 205 | 0.26 | 0.07 |
| Pt | 1 | 2.668 | 12.069 | 40.118 | 78.230 | 209 | 0.26 | 0.07 |
| Pt | 1 | 2.748 | 10.544 | 39.817 | 78.078 | 162 | 0.20 | 0.05 |
| Pt | 1 | 2.707 | 12.293 | 40.169 | 78.256 | 217 | 0.27 | 0.07 |
| Pt | 1 | 2.750 | 10.298 | 39.770 | 78.054 | 154 | 0.20 | 0.05 |
| Pt | 1 | 2.745 | 11.048 | 39.909 | 78.125 | 176 | 0.22 | 0.06 |
| Pt | 1 | 2.748 | 9.995 | 39.729 | 78.034 | 148 | 0.19 | 0.05 |
| Pt | 1 | 2.688 | 12.037 | 40.103 | 78.223 | 207 | 0.26 | 0.07 |
| Pt | 1 | 2.744 | 11.240 | 39.937 | 78.139 | 181 | 0.23 | 0.06 |
| Pt | 1 | 2.707 | 11.804 | 40.060 | 78.201 | 200 | 0.25 | 0.06 |
| Pt | 1 | 2.719 | 12.290 | 40.160 | 78.252 | 216 | 0.27 | 0.07 |
| Pt | 1 | 2.750 | 11.495 | 39.991 | 78.166 | 189 | 0.24 | 0.06 |
| Pt | 1 | 2.619 | 12.278 | 40.181 | 78.263 | 219 | 0.28 | 0.07 |
| Pt | 1 | 2.687 | 12.075 | 40.130 | 78.237 | 211 | 0.27 | 0.07 |
| Pt | 1 | 2.647 | 12.217 | 40.178 | 78.261 | 219 | 0.28 | 0.07 |
| Pt | 1 | 2.664 | 12.237 | 40.158 | 78.251 | 215 | 0.27 | 0.07 |
| Pt | 1 | 2.793 | 10.308 | 39.785 | 78.062 | 157 | 0.20 | 0.05 |

## Ordering F1-45

The phonons are the learned potential's, from a supercell of 2686 atoms and a mesh of 16×8×4 wave vectors. Distances are those of its static structure, with no thermal expansion.

### Near contacts

Each row is a set of contacts that symmetry makes equal, in the first shell of its two elements. Two elements are listed if their shortest distance is within 1.25 times the larger of their nearest-neighbour distances. A shell ends at the widest gap in their distances that begins within 1.35 times the shortest. σ² is in Å². The last column is the share of the two atoms' separate motion at 300 K that their moving together removes.

| Pair | Length (Å) | In the primitive cell | σ² at 20 K | σ² at 100 K | σ² at 200 K | σ² at 300 K | σ² at 450 K | σ² at 600 K | Correlation |
| --- | --- | --- | --- | --- | --- | --- | --- | --- | --- |
| Tc–Tc | 2.586 | 1 | 0.0017 | 0.0020 | 0.0029 | 0.0040 | 0.0058 | 0.0076 | 41% |
| Tc–Tc | 2.636 | 1 | 0.0018 | 0.0022 | 0.0033 | 0.0046 | 0.0067 | 0.0088 | 33% |
| Tc–Tc | 2.651 | 1 | 0.0019 | 0.0023 | 0.0036 | 0.0051 | 0.0074 | 0.0097 | 27% |
| Tc–Tc | 2.653 | 2 | 0.0020 | 0.0025 | 0.0038 | 0.0054 | 0.0079 | 0.0104 | 26% |
| Tc–Tc | 2.660 | 1 | 0.0019 | 0.0023 | 0.0035 | 0.0049 | 0.0072 | 0.0095 | 30% |
| Tc–Tc | 2.660 | 2 | 0.0020 | 0.0025 | 0.0039 | 0.0056 | 0.0082 | 0.0108 | 25% |
| Tc–Tc | 2.663 | 1 | 0.0019 | 0.0023 | 0.0035 | 0.0050 | 0.0072 | 0.0095 | 28% |
| Tc–Tc | 2.664 | 2 | 0.0020 | 0.0025 | 0.0039 | 0.0055 | 0.0080 | 0.0105 | 25% |
| Tc–Tc | 2.704 | 2 | 0.0022 | 0.0029 | 0.0047 | 0.0067 | 0.0099 | 0.0130 | 15% |
| Tc–Tc | 2.736 | 2 | 0.0021 | 0.0027 | 0.0044 | 0.0062 | 0.0091 | 0.0120 | 20% |
| Tc–Tc | 2.741 | 2 | 0.0023 | 0.0030 | 0.0049 | 0.0071 | 0.0104 | 0.0137 | 10% |
| Tc–Tc | 2.759 | 2 | 0.0023 | 0.0031 | 0.0052 | 0.0074 | 0.0109 | 0.0144 | 7% |
| Tc–Pt | 2.658 | 1 | 0.0014 | 0.0016 | 0.0024 | 0.0033 | 0.0048 | 0.0064 | 48% |
| Tc–Pt | 2.664 | 1 | 0.0013 | 0.0015 | 0.0023 | 0.0032 | 0.0046 | 0.0061 | 50% |
| Tc–Pt | 2.668 | 1 | 0.0014 | 0.0016 | 0.0025 | 0.0035 | 0.0050 | 0.0066 | 46% |
| Tc–Pt | 2.672 | 1 | 0.0014 | 0.0016 | 0.0024 | 0.0034 | 0.0049 | 0.0064 | 47% |
| Tc–Pt | 2.679 | 1 | 0.0014 | 0.0016 | 0.0025 | 0.0035 | 0.0050 | 0.0066 | 47% |
| Tc–Pt | 2.680 | 1 | 0.0014 | 0.0016 | 0.0024 | 0.0033 | 0.0048 | 0.0063 | 47% |
| Tc–Pt | 2.695 | 2 | 0.0014 | 0.0017 | 0.0026 | 0.0036 | 0.0052 | 0.0069 | 45% |
| Tc–Pt | 2.696 | 1 | 0.0014 | 0.0017 | 0.0026 | 0.0037 | 0.0054 | 0.0071 | 42% |
| Tc–Pt | 2.700 | 1 | 0.0015 | 0.0019 | 0.0029 | 0.0041 | 0.0060 | 0.0079 | 41% |
| Tc–Pt | 2.701 | 2 | 0.0014 | 0.0017 | 0.0026 | 0.0037 | 0.0054 | 0.0071 | 42% |
| Tc–Pt | 2.702 | 2 | 0.0014 | 0.0017 | 0.0026 | 0.0037 | 0.0054 | 0.0071 | 43% |
| Tc–Pt | 2.703 | 1 | 0.0014 | 0.0017 | 0.0026 | 0.0036 | 0.0053 | 0.0069 | 45% |
| Tc–Pt | 2.718 | 2 | 0.0014 | 0.0017 | 0.0027 | 0.0038 | 0.0055 | 0.0072 | 40% |
| Tc–Pt | 2.724 | 2 | 0.0014 | 0.0018 | 0.0027 | 0.0038 | 0.0055 | 0.0073 | 40% |
| Tc–Pt | 2.725 | 1 | 0.0016 | 0.0020 | 0.0032 | 0.0045 | 0.0066 | 0.0088 | 35% |
| Tc–Pt | 2.730 | 2 | 0.0015 | 0.0019 | 0.0030 | 0.0043 | 0.0063 | 0.0083 | 37% |
| Tc–Pt | 2.732 | 2 | 0.0015 | 0.0019 | 0.0029 | 0.0041 | 0.0060 | 0.0080 | 38% |
| Tc–Pt | 2.733 | 2 | 0.0015 | 0.0018 | 0.0029 | 0.0040 | 0.0059 | 0.0078 | 38% |
| Tc–Pt | 2.740 | 1 | 0.0015 | 0.0019 | 0.0030 | 0.0043 | 0.0063 | 0.0083 | 35% |
| Tc–Pt | 2.741 | 2 | 0.0015 | 0.0018 | 0.0028 | 0.0040 | 0.0058 | 0.0077 | 38% |
| Tc–Pt | 2.743 | 2 | 0.0016 | 0.0021 | 0.0034 | 0.0049 | 0.0071 | 0.0094 | 32% |
| Tc–Pt | 2.744 | 1 | 0.0017 | 0.0024 | 0.0039 | 0.0056 | 0.0082 | 0.0108 | 35% |
| Tc–Pt | 2.744 | 1 | 0.0015 | 0.0019 | 0.0030 | 0.0043 | 0.0063 | 0.0083 | 35% |
| Tc–Pt | 2.750 | 1 | 0.0017 | 0.0021 | 0.0034 | 0.0049 | 0.0072 | 0.0095 | 31% |
| Tc–Pt | 2.759 | 2 | 0.0016 | 0.0021 | 0.0034 | 0.0049 | 0.0071 | 0.0094 | 32% |
| Tc–Pt | 2.763 | 1 | 0.0016 | 0.0021 | 0.0034 | 0.0049 | 0.0071 | 0.0094 | 29% |
| Tc–Pt | 2.765 | 2 | 0.0016 | 0.0021 | 0.0034 | 0.0049 | 0.0072 | 0.0095 | 33% |
| Tc–Pt | 2.766 | 2 | 0.0016 | 0.0021 | 0.0034 | 0.0049 | 0.0072 | 0.0095 | 30% |
| Tc–Pt | 2.772 | 2 | 0.0016 | 0.0021 | 0.0034 | 0.0048 | 0.0070 | 0.0093 | 32% |
| Tc–Pt | 2.795 | 2 | 0.0018 | 0.0025 | 0.0042 | 0.0060 | 0.0088 | 0.0117 | 25% |
| Tc–Pt | 2.797 | 1 | 0.0017 | 0.0022 | 0.0036 | 0.0052 | 0.0076 | 0.0100 | 30% |
| Tc–Pt | 2.798 | 1 | 0.0017 | 0.0024 | 0.0039 | 0.0056 | 0.0082 | 0.0109 | 26% |
| Tc–Pt | 2.832 | 1 | 0.0018 | 0.0024 | 0.0041 | 0.0058 | 0.0086 | 0.0114 | 21% |
| Tc–Pt | 2.845 | 1 | 0.0017 | 0.0023 | 0.0038 | 0.0054 | 0.0080 | 0.0105 | 24% |
| Tc–Pt | 2.855 | 1 | 0.0017 | 0.0023 | 0.0038 | 0.0054 | 0.0080 | 0.0106 | 22% |
| Tc–Pt | 2.862 | 1 | 0.0017 | 0.0023 | 0.0038 | 0.0055 | 0.0081 | 0.0107 | 21% |
| Tc–Pt | 2.867 | 2 | 0.0018 | 0.0024 | 0.0040 | 0.0058 | 0.0085 | 0.0112 | 19% |
| Tc–Pt | 2.869 | 2 | 0.0017 | 0.0024 | 0.0040 | 0.0057 | 0.0084 | 0.0111 | 19% |
| Tc–Pt | 2.873 | 1 | 0.0018 | 0.0024 | 0.0041 | 0.0058 | 0.0086 | 0.0114 | 18% |
| Tc–Pt | 2.878 | 2 | 0.0018 | 0.0025 | 0.0041 | 0.0059 | 0.0087 | 0.0115 | 18% |
| Gd–Pt | 2.794 | 2 | 0.0013 | 0.0017 | 0.0028 | 0.0040 | 0.0059 | 0.0077 | 53% |
| Gd–Pt | 2.798 | 2 | 0.0013 | 0.0017 | 0.0028 | 0.0040 | 0.0059 | 0.0078 | 53% |
| Gd–Pt | 2.829 | 1 | 0.0014 | 0.0019 | 0.0032 | 0.0045 | 0.0067 | 0.0088 | 51% |
| Gd–Pt | 2.834 | 1 | 0.0014 | 0.0019 | 0.0032 | 0.0046 | 0.0067 | 0.0089 | 47% |
| Gd–Pt | 2.843 | 2 | 0.0014 | 0.0019 | 0.0032 | 0.0047 | 0.0069 | 0.0091 | 48% |
| Gd–Pt | 2.846 | 2 | 0.0014 | 0.0019 | 0.0032 | 0.0046 | 0.0067 | 0.0089 | 48% |
| Gd–Pt | 2.906 | 2 | 0.0014 | 0.0021 | 0.0036 | 0.0052 | 0.0076 | 0.0101 | 38% |
| Gd–Pt | 2.911 | 1 | 0.0014 | 0.0020 | 0.0034 | 0.0050 | 0.0073 | 0.0097 | 39% |
| Gd–Pt | 2.925 | 1 | 0.0014 | 0.0021 | 0.0035 | 0.0050 | 0.0074 | 0.0098 | 37% |
| Gd–Pt | 2.930 | 2 | 0.0014 | 0.0020 | 0.0034 | 0.0049 | 0.0072 | 0.0096 | 35% |
| Gd–Pt | 2.931 | 2 | 0.0014 | 0.0021 | 0.0035 | 0.0051 | 0.0075 | 0.0099 | 35% |
| Gd–Pt | 2.935 | 2 | 0.0014 | 0.0021 | 0.0035 | 0.0051 | 0.0075 | 0.0100 | 35% |
| Gd–Pt | 2.936 | 1 | 0.0014 | 0.0020 | 0.0035 | 0.0050 | 0.0074 | 0.0097 | 34% |
| Gd–Pt | 2.967 | 1 | 0.0014 | 0.0019 | 0.0033 | 0.0047 | 0.0069 | 0.0091 | 31% |
| Gd–Pt | 2.993 | 1 | 0.0015 | 0.0022 | 0.0038 | 0.0055 | 0.0081 | 0.0107 | 29% |
| Gd–Pt | 3.001 | 1 | 0.0015 | 0.0022 | 0.0038 | 0.0056 | 0.0082 | 0.0109 | 29% |
| Pt–Pt | 2.716 | 1 | 0.0012 | 0.0016 | 0.0026 | 0.0037 | 0.0054 | 0.0072 | 47% |
| Pt–Pt | 2.717 | 2 | 0.0012 | 0.0015 | 0.0025 | 0.0036 | 0.0053 | 0.0070 | 49% |
| Pt–Pt | 2.718 | 2 | 0.0012 | 0.0015 | 0.0025 | 0.0035 | 0.0052 | 0.0069 | 45% |
| Pt–Pt | 2.719 | 1 | 0.0012 | 0.0016 | 0.0026 | 0.0037 | 0.0054 | 0.0072 | 47% |
| Pt–Pt | 2.733 | 2 | 0.0012 | 0.0017 | 0.0028 | 0.0041 | 0.0060 | 0.0079 | 49% |
| Pt–Pt | 2.735 | 2 | 0.0012 | 0.0016 | 0.0027 | 0.0039 | 0.0057 | 0.0075 | 45% |
| Pt–Pt | 2.738 | 1 | 0.0012 | 0.0016 | 0.0026 | 0.0038 | 0.0055 | 0.0073 | 43% |
| Pt–Pt | 2.739 | 1 | 0.0012 | 0.0017 | 0.0028 | 0.0040 | 0.0059 | 0.0078 | 43% |
| Pt–Pt | 2.743 | 2 | 0.0012 | 0.0017 | 0.0027 | 0.0039 | 0.0058 | 0.0077 | 44% |
| Pt–Pt | 2.747 | 2 | 0.0012 | 0.0017 | 0.0028 | 0.0040 | 0.0059 | 0.0078 | 42% |
| Pt–Pt | 2.747 | 2 | 0.0013 | 0.0019 | 0.0033 | 0.0048 | 0.0071 | 0.0094 | 47% |
| Pt–Pt | 2.750 | 2 | 0.0013 | 0.0018 | 0.0031 | 0.0044 | 0.0065 | 0.0086 | 44% |
| Pt–Pt | 2.753 | 2 | 0.0013 | 0.0017 | 0.0029 | 0.0042 | 0.0062 | 0.0082 | 43% |
| Pt–Pt | 2.754 | 1 | 0.0013 | 0.0018 | 0.0030 | 0.0043 | 0.0064 | 0.0085 | 42% |
| Pt–Pt | 2.754 | 1 | 0.0012 | 0.0016 | 0.0027 | 0.0039 | 0.0057 | 0.0076 | 40% |
| Pt–Pt | 2.755 | 2 | 0.0013 | 0.0020 | 0.0033 | 0.0048 | 0.0071 | 0.0095 | 43% |
| Pt–Pt | 2.755 | 2 | 0.0013 | 0.0018 | 0.0031 | 0.0045 | 0.0067 | 0.0088 | 45% |
| Pt–Pt | 2.767 | 2 | 0.0013 | 0.0019 | 0.0031 | 0.0045 | 0.0067 | 0.0089 | 41% |
| Pt–Pt | 2.768 | 2 | 0.0012 | 0.0016 | 0.0027 | 0.0039 | 0.0057 | 0.0075 | 39% |
| Pt–Pt | 2.770 | 1 | 0.0013 | 0.0018 | 0.0030 | 0.0044 | 0.0064 | 0.0085 | 36% |
| Pt–Pt | 2.771 | 1 | 0.0012 | 0.0016 | 0.0027 | 0.0039 | 0.0058 | 0.0077 | 37% |
| Pt–Pt | 2.773 | 2 | 0.0013 | 0.0018 | 0.0030 | 0.0043 | 0.0064 | 0.0085 | 36% |
| Pt–Pt | 2.773 | 2 | 0.0013 | 0.0018 | 0.0031 | 0.0045 | 0.0066 | 0.0088 | 39% |
| Pt–Pt | 2.774 | 2 | 0.0013 | 0.0018 | 0.0030 | 0.0044 | 0.0065 | 0.0086 | 36% |
| Pt–Pt | 2.781 | 1 | 0.0013 | 0.0020 | 0.0034 | 0.0049 | 0.0072 | 0.0096 | 39% |
| Pt–Pt | 2.782 | 2 | 0.0013 | 0.0018 | 0.0030 | 0.0044 | 0.0065 | 0.0086 | 36% |
| Pt–Pt | 2.787 | 1 | 0.0013 | 0.0018 | 0.0030 | 0.0043 | 0.0064 | 0.0085 | 34% |
| Pt–Pt | 2.788 | 2 | 0.0013 | 0.0018 | 0.0029 | 0.0043 | 0.0063 | 0.0083 | 34% |
| Pt–Pt | 2.788 | 1 | 0.0013 | 0.0019 | 0.0032 | 0.0046 | 0.0067 | 0.0089 | 38% |
| Pt–Pt | 2.788 | 2 | 0.0013 | 0.0020 | 0.0034 | 0.0049 | 0.0072 | 0.0096 | 36% |
| Pt–Pt | 2.791 | 2 | 0.0015 | 0.0023 | 0.0041 | 0.0059 | 0.0088 | 0.0117 | 40% |
| Pt–Pt | 2.794 | 1 | 0.0015 | 0.0025 | 0.0043 | 0.0063 | 0.0094 | 0.0125 | 37% |
| Pt–Pt | 2.795 | 2 | 0.0013 | 0.0018 | 0.0031 | 0.0045 | 0.0067 | 0.0088 | 36% |
| Pt–Pt | 2.796 | 1 | 0.0015 | 0.0025 | 0.0045 | 0.0065 | 0.0097 | 0.0129 | 39% |
| Pt–Pt | 2.798 | 1 | 0.0014 | 0.0022 | 0.0038 | 0.0055 | 0.0081 | 0.0107 | 42% |
| Pt–Pt | 2.798 | 2 | 0.0013 | 0.0018 | 0.0030 | 0.0044 | 0.0064 | 0.0085 | 32% |
| Pt–Pt | 2.800 | 2 | 0.0013 | 0.0019 | 0.0033 | 0.0047 | 0.0069 | 0.0092 | 36% |
| Pt–Pt | 2.801 | 1 | 0.0014 | 0.0020 | 0.0035 | 0.0050 | 0.0074 | 0.0099 | 34% |
| Pt–Pt | 2.802 | 2 | 0.0012 | 0.0017 | 0.0028 | 0.0040 | 0.0059 | 0.0079 | 35% |
| Pt–Pt | 2.803 | 2 | 0.0015 | 0.0024 | 0.0042 | 0.0061 | 0.0090 | 0.0119 | 37% |
| Pt–Pt | 2.808 | 1 | 0.0014 | 0.0021 | 0.0035 | 0.0051 | 0.0076 | 0.0101 | 33% |
| Pt–Pt | 2.808 | 2 | 0.0013 | 0.0019 | 0.0032 | 0.0046 | 0.0068 | 0.0090 | 32% |
| Pt–Pt | 2.813 | 2 | 0.0014 | 0.0021 | 0.0036 | 0.0052 | 0.0076 | 0.0101 | 32% |
| Pt–Pt | 2.820 | 1 | 0.0014 | 0.0022 | 0.0038 | 0.0055 | 0.0082 | 0.0109 | 32% |
| Pt–Pt | 2.828 | 1 | 0.0013 | 0.0019 | 0.0031 | 0.0045 | 0.0067 | 0.0089 | 32% |
| Pt–Pt | 2.828 | 2 | 0.0014 | 0.0020 | 0.0035 | 0.0051 | 0.0075 | 0.0100 | 31% |
| Pt–Pt | 2.829 | 1 | 0.0013 | 0.0019 | 0.0033 | 0.0048 | 0.0070 | 0.0093 | 28% |
| Pt–Pt | 2.831 | 2 | 0.0013 | 0.0020 | 0.0034 | 0.0049 | 0.0073 | 0.0096 | 30% |
| Pt–Pt | 2.832 | 1 | 0.0015 | 0.0023 | 0.0040 | 0.0058 | 0.0086 | 0.0115 | 29% |
| Pt–Pt | 2.834 | 1 | 0.0013 | 0.0020 | 0.0034 | 0.0049 | 0.0072 | 0.0096 | 30% |
| Pt–Pt | 2.834 | 2 | 0.0013 | 0.0019 | 0.0033 | 0.0047 | 0.0069 | 0.0092 | 27% |
| Pt–Pt | 2.839 | 1 | 0.0015 | 0.0023 | 0.0039 | 0.0057 | 0.0085 | 0.0113 | 35% |
| Pt–Pt | 2.841 | 2 | 0.0013 | 0.0019 | 0.0032 | 0.0047 | 0.0069 | 0.0092 | 28% |
| Pt–Pt | 2.848 | 1 | 0.0014 | 0.0020 | 0.0035 | 0.0051 | 0.0075 | 0.0099 | 29% |
| Pt–Pt | 2.855 | 1 | 0.0014 | 0.0021 | 0.0036 | 0.0053 | 0.0078 | 0.0104 | 26% |
| Pt–Pt | 2.862 | 1 | 0.0013 | 0.0020 | 0.0033 | 0.0048 | 0.0071 | 0.0095 | 26% |
| Pt–Pt | 2.864 | 1 | 0.0013 | 0.0020 | 0.0034 | 0.0049 | 0.0072 | 0.0096 | 26% |
| Pt–Pt | 2.865 | 2 | 0.0014 | 0.0023 | 0.0039 | 0.0058 | 0.0085 | 0.0113 | 28% |
| Pt–Pt | 2.867 | 1 | 0.0015 | 0.0024 | 0.0042 | 0.0061 | 0.0091 | 0.0120 | 26% |
| Pt–Pt | 2.871 | 1 | 0.0015 | 0.0024 | 0.0042 | 0.0061 | 0.0091 | 0.0121 | 30% |
| Pt–Pt | 2.905 | 1 | 0.0016 | 0.0027 | 0.0048 | 0.0070 | 0.0103 | 0.0137 | 20% |
| Pt–Pt | 2.920 | 2 | 0.0016 | 0.0027 | 0.0048 | 0.0070 | 0.0104 | 0.0139 | 23% |
| Pt–Pt | 2.942 | 2 | 0.0017 | 0.0028 | 0.0051 | 0.0074 | 0.0110 | 0.0146 | 21% |
| Pt–Pt | 2.964 | 1 | 0.0017 | 0.0029 | 0.0053 | 0.0078 | 0.0115 | 0.0153 | 18% |
| Pt–Pt | 2.964 | 1 | 0.0018 | 0.0031 | 0.0057 | 0.0084 | 0.0125 | 0.0166 | 16% |
| Pt–Pt | 3.061 | 2 | 0.0022 | 0.0046 | 0.0086 | 0.0128 | 0.0190 | 0.0253 | −1% |
| Pt–Pt | 3.171 | 1 | 0.0022 | 0.0045 | 0.0085 | 0.0126 | 0.0188 | 0.0250 | −1% |
| Pt–Pt | 3.206 | 1 | 0.0021 | 0.0043 | 0.0079 | 0.0117 | 0.0175 | 0.0233 | 1% |

Where a shell is narrow, a measurement sees its thermal σ² and the static variance of its lengths added together. By kind, and split at any gap of over 0.2 Å, these are:

| Pair | Contacts in the primitive cell | Mean length (Å) | Static variance (Å²) | Thermal σ² at 20 K (Å²) | At 300 K | Range of lengths (Å) | Range of σ² at 300 K |
| --- | --- | --- | --- | --- | --- | --- | --- |
| Tc–Tc | 19 | 2.686 | 0.0022 | 0.0021 | 0.0059 | 2.586 to 2.759 | 0.0040 to 0.0074 |
| Tc–Pt | 58 | 2.756 | 0.0038 | 0.0016 | 0.0046 | 2.658 to 2.878 | 0.0032 to 0.0060 |
| Gd–Pt | 24 | 2.890 | 0.0039 | 0.0014 | 0.0048 | 2.794 to 3.001 | 0.0040 to 0.0056 |
| Pt–Pt | 103 | 2.810 | 0.0070 | 0.0014 | 0.0052 | 2.716 to 3.206 | 0.0035 to 0.0128 |

### Pair distribution

Every pair within 13.5 Å adds a Gaussian of variance σ² at its distance. With ρᵢⱼ(r) the pairs of two elements per Å and per atom, each counted from both of its atoms, ρ the atoms per Å³ and w an element's weight, G(r) = Σ wᵢ·wⱼ·ρᵢⱼ(r)/(⟨w⟩²·r) − 4πr·ρ. Here ρ = 1/15.369. For X-rays w is taken as the atomic number, and for neutrons it is the natural element's scattering length in pymatgen's table. At 300 K, in 1/Å²:

| r (Å) | X-rays | neutrons |
| --- | --- | --- |
| 1.20 | −0.98 | −0.98 |
| 1.30 | −1.06 | −1.06 |
| 1.40 | −1.14 | −1.14 |
| 1.50 | −1.23 | −1.23 |
| 1.60 | −1.31 | −1.31 |
| 1.70 | −1.39 | −1.39 |
| 1.80 | −1.47 | −1.47 |
| 1.90 | −1.55 | −1.55 |
| 2.00 | −1.64 | −1.64 |
| 2.10 | −1.72 | −1.72 |
| 2.20 | −1.80 | −1.80 |
| 2.30 | −1.88 | −1.88 |
| 2.40 | −1.96 | −1.96 |
| 2.50 | −1.94 | −1.89 |
| 2.60 | −0.07 | 0.34 |
| 2.70 | 10.04 | 10.66 |
| 2.80 | 14.73 | 14.39 |
| 2.90 | 5.85 | 5.31 |
| 3.00 | 0.02 | −0.27 |
| 3.10 | −1.93 | −1.99 |
| 3.20 | −2.35 | −2.37 |
| 3.30 | −2.58 | −2.59 |
| 3.40 | −2.75 | −2.75 |
| 3.50 | −2.86 | −2.86 |
| 3.60 | −2.86 | −2.85 |
| 3.70 | −2.23 | −2.21 |
| 3.80 | −0.06 | −0.01 |
| 3.90 | 2.23 | 2.25 |
| 4.00 | 0.05 | 0.01 |
| 4.10 | −2.22 | −2.27 |
| 4.20 | −2.77 | −2.81 |
| 4.30 | −3.00 | −3.04 |
| 4.40 | −3.25 | −3.27 |
| 4.50 | −3.32 | −3.28 |
| 4.60 | −1.11 | −0.83 |
| 4.70 | 6.40 | 7.00 |
| 4.80 | 11.61 | 11.85 |
| 4.90 | 6.82 | 6.49 |
| 5.00 | 0.98 | 0.62 |
| 5.10 | −1.62 | −1.80 |
| 5.20 | −2.79 | −2.87 |
| 5.30 | −3.11 | −3.10 |
| 5.40 | −0.94 | −0.84 |
| 5.50 | 1.72 | 1.93 |
| 5.60 | 0.34 | 0.37 |
| 5.70 | −1.77 | −1.90 |
| 5.80 | −2.94 | −3.07 |
| 5.90 | −3.54 | −3.59 |
| 6.00 | −1.72 | −1.64 |
| 6.10 | 4.35 | 4.43 |
| 6.20 | 7.38 | 7.27 |
| 6.30 | 1.90 | 1.79 |
| 6.40 | −2.64 | −2.70 |
| 6.50 | −3.95 | −3.96 |
| 6.60 | −2.98 | −2.94 |
| 6.70 | −1.68 | −1.60 |
| 6.80 | −2.30 | −2.21 |
| 6.90 | −3.36 | −3.40 |
| 7.00 | −4.09 | −4.16 |
| 7.10 | −2.62 | −2.50 |
| 7.20 | 5.26 | 5.63 |
| 7.30 | 12.19 | 12.47 |
| 7.40 | 8.24 | 8.19 |
| 7.50 | 1.92 | 1.65 |
| 7.60 | −1.23 | −1.40 |
| 7.70 | −1.49 | −1.56 |
| 7.80 | −1.89 | −1.96 |
| 7.90 | −3.89 | −3.95 |
| 8.00 | −5.42 | −5.43 |

### Kinetic energies and isotopes

An atom's kinetic energy K is half of its share of every mode's energy, and its mean force constant is its mass times its mean square angular frequency. K exceeds the classical 3kT/2 by an amount that, when hot, goes as the force constant over the mass, so among one element's sites the stiffest draws the heavy isotopes most. Modes too soft to count elsewhere are given their classical energy here. For a nominal isotope one unit heavier than the element's mean mass m, whether or not it has one, ln β = (K/kT − 3/2)/(m + 1), to first order in the mass. For the first site below at 300 K that is (41.258/25.852 − 1.5)/(97.91 + 1) = 0.97×10⁻³. Between two phases at equilibrium the difference of their 1000 ln β is the vibrational part of the fractionation, per thousand. In the heaviest elements the nucleus's size matters more.

| Element | Atoms | Nearest neighbour (Å) | K at 20 K (meV) | K at 300 K | K at 600 K | Force constant (N/m) | 1000 ln β at 300 K | At 600 K |
| --- | --- | --- | --- | --- | --- | --- | --- | --- |
| Tc | 1 | 2.663 | 16.759 | 41.258 | 78.809 | 195 | 0.97 | 0.25 |
| Tc | 1 | 2.636 | 16.043 | 41.067 | 78.712 | 180 | 0.90 | 0.23 |
| Tc | 1 | 2.653 | 15.819 | 41.038 | 78.698 | 178 | 0.88 | 0.22 |
| Tc | 1 | 2.586 | 15.936 | 41.025 | 78.691 | 177 | 0.88 | 0.22 |
| Tc | 1 | 2.651 | 15.846 | 41.010 | 78.683 | 176 | 0.87 | 0.22 |
| Tc | 1 | 2.586 | 16.949 | 41.316 | 78.839 | 200 | 0.99 | 0.25 |
| Tc | 1 | 2.651 | 16.467 | 41.170 | 78.764 | 188 | 0.94 | 0.24 |
| Tc | 1 | 2.660 | 15.447 | 40.919 | 78.637 | 168 | 0.84 | 0.21 |
| Gd | 1 | 2.794 | 13.361 | 40.415 | 78.381 | 206 | 0.40 | 0.10 |
| Gd | 1 | 2.798 | 13.342 | 40.411 | 78.379 | 206 | 0.40 | 0.10 |
| Pt | 1 | 2.700 | 12.248 | 40.149 | 78.246 | 214 | 0.27 | 0.07 |
| Pt | 1 | 2.658 | 12.458 | 40.205 | 78.275 | 223 | 0.28 | 0.07 |
| Pt | 1 | 2.668 | 11.696 | 40.039 | 78.191 | 197 | 0.25 | 0.06 |
| Pt | 1 | 2.733 | 10.885 | 39.882 | 78.111 | 172 | 0.22 | 0.05 |
| Pt | 1 | 2.703 | 12.234 | 40.159 | 78.251 | 216 | 0.27 | 0.07 |
| Pt | 1 | 2.717 | 11.928 | 40.102 | 78.223 | 207 | 0.26 | 0.07 |
| Pt | 1 | 2.747 | 9.640 | 39.668 | 78.003 | 139 | 0.18 | 0.04 |
| Pt | 1 | 2.767 | 10.932 | 39.873 | 78.106 | 171 | 0.22 | 0.05 |
| Pt | 1 | 2.696 | 12.099 | 40.125 | 78.234 | 210 | 0.27 | 0.07 |
| Pt | 1 | 2.733 | 10.904 | 39.888 | 78.114 | 173 | 0.22 | 0.06 |
| Pt | 1 | 2.747 | 10.547 | 39.820 | 78.080 | 162 | 0.21 | 0.05 |
| Pt | 1 | 2.755 | 10.852 | 39.862 | 78.101 | 169 | 0.21 | 0.05 |
| Pt | 1 | 2.755 | 9.663 | 39.671 | 78.005 | 139 | 0.18 | 0.04 |
| Pt | 1 | 2.717 | 11.528 | 39.993 | 78.167 | 189 | 0.24 | 0.06 |
| Pt | 1 | 2.750 | 10.637 | 39.822 | 78.081 | 163 | 0.21 | 0.05 |
| Pt | 1 | 2.680 | 12.628 | 40.247 | 78.296 | 229 | 0.29 | 0.07 |
| Pt | 1 | 2.679 | 12.345 | 40.179 | 78.262 | 219 | 0.28 | 0.07 |
| Pt | 1 | 2.743 | 11.535 | 39.991 | 78.166 | 189 | 0.24 | 0.06 |
| Pt | 1 | 2.753 | 11.265 | 39.941 | 78.141 | 181 | 0.23 | 0.06 |
| Pt | 1 | 2.672 | 12.267 | 40.175 | 78.259 | 218 | 0.28 | 0.07 |
| Pt | 1 | 2.735 | 11.589 | 40.011 | 78.176 | 192 | 0.24 | 0.06 |
| Pt | 1 | 2.716 | 11.788 | 40.061 | 78.202 | 200 | 0.25 | 0.06 |
| Pt | 1 | 2.664 | 12.466 | 40.226 | 78.285 | 226 | 0.29 | 0.07 |
| Pt | 1 | 2.794 | 10.233 | 39.770 | 78.055 | 155 | 0.20 | 0.05 |

## Limits

The motion is harmonic, so the peaks are symmetric. These values have no error bar of their own. The potential has no spins, so magnetic order, its heat capacity and its coupling to the lattice are left out. Neutrons are strongly absorbed by natural Gd, and that absorption is left out.
